# Isotope shifts of the vibrations: V2CrGeF20, polymorph S492

The nominal charges in V2CrGeF20 are V +5, Cr +6, Ge +4 and F -1.

The modes are from r²SCAN+rVV10, in our DFT code.

Changing an isotope changes the masses and leaves the force constants alone, so the shifts show which atoms each line belongs to. The dynamical matrix was built again from the force constants that were calculated for the vibrations at Γ, with each of the elements below in turn given another mass, and modes were paired by the overlap of their eigenvectors. A star marks a pair whose squared overlap is under 0.7, where the new mass mixes neighbouring modes and the shift means little. The masses are physical constants.

| Element | Usual mass (amu) | Substituted mass (amu) |
| --- | --- | --- |
| Cr | 51.996 | 53.939 |
| Ge | 72.630 | 75.921 |

| cm⁻¹ | Symmetry | Cr's share (%), and shift with ⁵⁴Cr (cm⁻¹) | Ge's share (%), and shift with ⁷⁶Ge (cm⁻¹) |
| --- | --- | --- | --- |
| 47.1 | Au | 22, -0.19 | 6, -0.07 |
| 56.7 | Au | 19, -0.21 | 11, -0.14 |
| 60.8 | Ag | 0, 0.00 | 0, 0.00 |
| 71.6 | Au | 22, -0.29 | 5, -0.09 |
| 76.5 | Ag | 0, 0.00 | 0, 0.00 |
| 80.1 | Ag | 0, 0.00 | 0, 0.00 |
| 90.6 | Ag | 0, 0.00 | 0, 0.00 |
| 91.9 | Au | 4, -0.07 | 13, -0.26 |
| 99.5 | Ag | 0, 0.00 | 0, 0.00 |
| 103.7 | Ag | 0, 0.00 | 0, 0.00 |
| 108.8 | Au | 2, -0.04 | 2, -0.04 |
| 114.3 | Ag | 0, 0.00 | 0, 0.00 |
| 120.5 | Au | 0, -0.01 | 2, -0.06 |
| 134.8 | Ag | 0, 0.00 | 0, 0.00 |
| 143.9 | Ag | 0, 0.00 | 0, 0.00 |
| 151.4 | Au | 0, 0.00 | 10, -0.33 |
| 155.5 | Ag | 0, 0.00 | 0, 0.00 |
| 161.4 | Au | 0, 0.00 | 6, -0.22 |
| 172.2 | Au | 0, -0.01 | 0, -0.01 |
| 176.4 | Au | 0, -0.01 | 1, -0.04 |
| 179.1 | Au | 0, -0.01 | 3, -0.11 |
| 187.2 | Au | 0, 0.00 | 2, -0.10 |
| 193.7 | Ag | 0, 0.00 | 0, 0.00 |
| 196.1 | Au | 0, 0.00 | 16, -0.73 |
| 209.3 | Au | 0, -0.01 | 20, -0.93 |
| 214.7 | Ag | 0, 0.00 | 0, 0.00 |
| 221.3 | Ag | 0, 0.00 | 0, 0.00 |
| 235.8 | Au | 0, 0.00 | 16, -0.83 |
| 253.3 | Ag | 0, 0.00 | 0, 0.00 |
| 268.0 | Au | 1, -0.06 | 10, -0.60 |
| 276.0 | Ag | 0, 0.00 | 0, 0.00 |
| 281.0 | Au | 1, -0.04 | 6, -0.35 |
| 287.5 | Au | 0, -0.01 | 4, -0.27 |
| 307.9 | Au | 0, -0.02 | 16, -1.17 |
| 311.9 | Ag | 0, 0.00 | 0, 0.00 |
| 315.0 | Au | 3, -0.17 | 11, -0.65 |
| 316.4 | Ag | 0, 0.00 | 0, 0.00 |
| 332.0 | Au | 31, -1.87 | 0, -0.01 |
| 338.0 | Au | 27, -1.70 | 0, -0.01 |
| 338.4 | Ag | 0, 0.00 | 0, 0.00 |
| 343.1 | Au | 8, -0.59 | 6, -0.52 |
| 349.0 | Au | 16, -0.94 | 4, -0.32 |
| 367.6 | Ag | 0, 0.00 | 0, 0.00 |
| 368.4 | Ag | 0, 0.00 | 0, 0.00 |
| 369.2 | Au | 0, 0.00 | 29, -2.26 |
| 370.2 | Ag | 0, 0.00 | 0, 0.00 |
| 375.5 | Ag | 0, 0.00 | 0, 0.00 |
| 379.7 | Ag | 0, 0.00 | 0, 0.00 |
| 401.2 | Au | 0, -0.01 | 18, -1.54 |
| 434.0 | Ag | 0, 0.00 | 0, 0.00 |
| 494.0 | Au | 0, 0.00 | 4, -0.45 |
| 524.5 | Ag | 0, 0.00 | 0, 0.00 |
| 527.7 | Au | 0, -0.02 | 9, -1.02 |
| 589.9 | Ag | 0, 0.00 | 0, 0.00 |
| 600.1 | Ag | 0, 0.00 | 0, 0.00 |
| 675.8 | Ag | 0, 0.00 | 0, 0.00 |
| 694.7 | Au | 0, -0.01 | 0, -0.01 |
| 702.2 | Ag | 0, 0.00 | 0, 0.00 |
| 704.6 | Ag | 0, 0.00 | 0, 0.00 |
| 722.2 | Au | 36, -4.64 | 0, 0.00 |
| 727.6 | Au | 37, -4.89 | 0, 0.00 |
| 754.6 | Au | 14, -2.22 | 3, -0.59 |
| 766.3 | Ag | 0, 0.00 | 0, 0.00 |
| 770.1 | Au | 13, -1.64 | 0, -0.07 |
| 777.4 | Au | 0, -0.01 | 25, -4.41 |
| 780.4 | Au | 1, -0.07 | 3, -0.23 |
| 780.8 | Ag | 0, 0.00 | 0, 0.00 |
| 803.0 | Au | 15, -1.94 | 2, -0.23 |
| 821.7 | Ag | 0, 0.00 | 0, 0.00 |

For a small change of mass, or a mode that the element dominates, and unless the mode mixes with a near one of its own symmetry, a shift is close to ω[√(1 − s(1 − m/m′)) − 1], where m and m′ are the two masses and s is the element's share of the kinetic energy. That is exact for a diatomic molecule, and for any mode to first order in the change of mass. For the mode at 728 cm⁻¹ (Au) with ⁵⁴Cr that is 727.6 × [√(1 − 0.373 × 0.0360) − 1] = -4.90 cm⁻¹, against -4.89 from the whole matrix. The shifts are harmonic, and leave out the change of volume and the disorder of a mixture of isotopes.

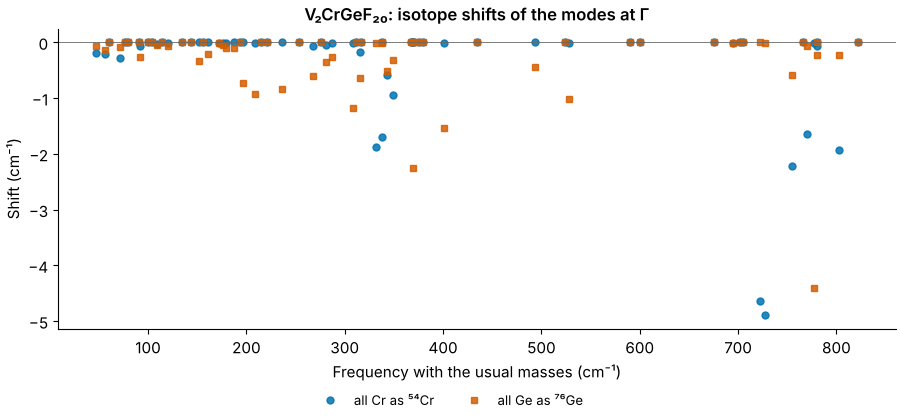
How far each real mode at Γ of polymorph S492 of V2CrGeF20 moves when all atoms of one element are given another isotope's mass.
